# The melt: density, structure, diffusion and viscosity: Ba5VSe4N2, polymorph S1

The nominal charges in Ba5VSe4N2 are Ba +2, V +4, Se -2 and N -3.

Classical molecular dynamics of the melt in a learned interatomic potential, with diffusion from mean squared displacements and viscosity from the Green–Kubo relation. A melt has no memory of a polymorph, so this holds for the composition. The box holds 216 atoms for 82 ps, so the melt cannot part into two liquids or lose a gas as a real one might, and diffusion in so small a box is somewhat too slow. The nuclei are classical, and the potential has no explicit electrons.

A box of 216 atoms was melted at 3000 K and drawn out into a cube. Copies were run at 1.05, 1.2 and 1.35 times 2350 K, from which a slab of polymorph S1 showed signs of melting beside its melt in the runs on the crystal. The melting point may lie well below that. Each settled for 12 ps and was measured for 20 ps at zero pressure, and then ran for 50 ps at its mean volume with a weak thermostat. The time step was 2 fs.

A run is left out if it swelled to over 2.5 times the volume of the crystal at rest, as when something boils off, or if its volume drifted steadily by over 6% from the first three tenths of the measured stretch to the last three. So is any run hotter than one that swelled.

| T (K) | Volume over the crystal's | Drift (%) | Kept |
| --- | --- | --- | --- |
| 2470 | 1.29 ± 0.02 | 2.7 | yes |
| 2820 | 1.33 ± 0.02 | -0.3 | yes |
| 3170 | 1.41 ± 0.03 | -2.5 | yes |

## Density and heat capacity

The enthalpy is measured from the crystal at rest, whose volume is 29.23 Å³ per atom. Errors are from five blocks, and are doubled, since a melt's blocks are correlated. The density is 1.66054 × 90.123/V, where 90.123 is the mean atomic mass.

| T set (K) | T found (K) | Enthalpy (meV/atom) | V (Å³/atom) | Density (g/cm³) |
| --- | --- | --- | --- | --- |
| 2470 | 2463 | 937.6 ± 20.3 | 37.78 ± 0.48 | 3.961 ± 0.050 |
| 2820 | 2789 | 1044.4 ± 14.4 | 38.77 ± 0.44 | 3.860 ± 0.044 |
| 3170 | 3146 | 1231.3 ± 41.3 | 41.29 ± 0.86 | 3.624 ± 0.076 |

A melt that is still settling, or boiling, shows a drift. These are successive tenths of each measured stretch, as the enthalpy and V.

| Tenth | 2470 K | 2820 K | 3170 K |
| --- | --- | --- | --- |
| 1 | 897.1, 37.10 | 1005.8, 38.82 | 1229.2, 40.26 |
| 2 | 932.8, 37.45 | 1026.9, 39.80 | 1217.8, 41.40 |
| 3 | 934.5, 37.42 | 1047.5, 38.53 | 1226.3, 42.24 |
| 4 | 905.7, 37.25 | 1049.6, 38.53 | 1273.9, 41.99 |
| 5 | 952.2, 37.84 | 1064.3, 38.64 | 1288.2, 41.92 |
| 6 | 941.4, 37.61 | 1044.0, 38.52 | 1263.1, 42.24 |
| 7 | 925.0, 38.23 | 1056.0, 38.02 | 1255.2, 42.05 |
| 8 | 944.8, 37.81 | 1038.4, 38.31 | 1248.0, 41.17 |
| 9 | 947.5, 38.45 | 1053.5, 39.22 | 1144.9, 40.38 |
| 10 | 995.3, 38.67 | 1057.6, 39.27 | 1166.1, 39.28 |

A straight line's slope is Σ (T − T̄) y / Σ (T − T̄)², with the temperatures found, and its error is from the points' errors or their scatter, whichever is larger. With y = ln V the expansion is 30.53/233405 = 131 ± 36 × 10⁻⁶/K, and with y the enthalpy the heat capacity is 100694/233405 = 0.4314 meV/K per atom, or 5.01 ± 0.79 k.

## Structure

g(r) is the density of one element's atoms at a distance r from another's, over their mean density. It was gathered in steps of 0.05 Å, and is printed in steps of 0.1 Å from the first that isn't empty.

At 2470 K:

| r (Å) | N–N | N–V | N–Se | N–Ba | V–V | V–Se | V–Ba | Se–Se | Se–Ba | Ba–Ba |
| --- | --- | --- | --- | --- | --- | --- | --- | --- | --- | --- |
| 1.35 | 0.04 | 0 | 0 | 0 | 0 | 0 | 0 | 0 | 0 | 0 |
| 1.45 | 0.04 | 0.11 | 0 | 0 | 0 | 0 | 0 | 0 | 0 | 0 |
| 1.55 | 0.03 | 4.82 | 0 | 0 | 0 | 0 | 0 | 0 | 0 | 0 |
| 1.65 | 0.03 | 25.64 | 0 | 0 | 0 | 0 | 0 | 0 | 0 | 0 |
| 1.75 | 0 | 42.74 | 0 | 0 | 0 | 0 | 0 | 0 | 0 | 0 |
| 1.85 | 0 | 38.47 | 0 | 0 | 0 | 0 | 0 | 0 | 0 | 0 |
| 1.95 | 0 | 25.78 | 0 | 0 | 0 | 0 | 0 | 0 | 0 | 0 |
| 2.05 | 0 | 14.40 | 0 | 0.02 | 0.08 | 0 | 0 | 0 | 0 | 0 |
| 2.15 | 0.03 | 8.31 | 0 | 0.11 | 0.21 | 0.08 | 0 | 0 | 0 | 0 |
| 2.25 | 0.15 | 4.50 | 0 | 0.48 | 0.57 | 0.31 | 0 | 0 | 0 | 0 |
| 2.35 | 0.36 | 2.30 | 0 | 1.09 | 1.84 | 0.80 | 0 | 0 | 0 | 0 |
| 2.45 | 0.94 | 1.69 | 0 | 2.04 | 4.92 | 1.13 | 0 | 0 | 0.01 | 0 |
| 2.55 | 2.64 | 0.93 | 0.01 | 2.32 | 7.27 | 1.00 | 0.01 | 0 | 0.04 | 0 |
| 2.65 | 4.44 | 0.73 | 0.01 | 2.69 | 10.25 | 0.92 | 0.02 | 0 | 0.28 | 0 |
| 2.75 | 7.53 | 0.61 | 0.03 | 2.58 | 11.42 | 0.72 | 0.06 | 0 | 0.82 | 0 |
| 2.85 | 9.63 | 0.50 | 0.10 | 2.20 | 9.91 | 0.48 | 0.18 | 0 | 1.67 | 0 |
| 2.95 | 9.62 | 0.50 | 0.15 | 1.90 | 7.16 | 0.27 | 0.48 | 0.02 | 2.72 | 0 |
| 3.05 | 9.14 | 0.63 | 0.25 | 1.67 | 6.46 | 0.25 | 0.86 | 0.03 | 3.32 | 0.02 |
| 3.15 | 7.93 | 0.95 | 0.37 | 1.40 | 5.10 | 0.15 | 1.30 | 0.06 | 3.59 | 0.04 |
| 3.25 | 6.80 | 0.99 | 0.48 | 1.17 | 4.59 | 0.11 | 2.03 | 0.10 | 3.38 | 0.11 |
| 3.35 | 4.69 | 1.34 | 0.62 | 1.03 | 4.49 | 0.10 | 2.32 | 0.21 | 3.03 | 0.18 |
| 3.45 | 3.48 | 1.53 | 0.72 | 0.90 | 4.10 | 0.08 | 2.49 | 0.26 | 2.50 | 0.30 |
| 3.55 | 2.70 | 2.04 | 0.75 | 0.82 | 4.05 | 0.11 | 2.59 | 0.39 | 2.13 | 0.41 |
| 3.65 | 2.17 | 2.63 | 0.85 | 0.74 | 3.30 | 0.09 | 2.40 | 0.52 | 1.81 | 0.59 |
| 3.75 | 1.77 | 2.84 | 0.83 | 0.66 | 2.51 | 0.14 | 2.20 | 0.68 | 1.44 | 0.81 |
| 3.85 | 1.51 | 3.00 | 0.81 | 0.67 | 2.06 | 0.16 | 2.04 | 0.90 | 1.20 | 0.96 |
| 3.95 | 1.28 | 3.28 | 0.86 | 0.66 | 2.02 | 0.24 | 1.84 | 1.03 | 0.99 | 1.10 |
| 4.05 | 1.16 | 3.39 | 0.92 | 0.64 | 1.29 | 0.25 | 1.73 | 1.16 | 0.84 | 1.24 |
| 4.15 | 1.14 | 3.53 | 0.83 | 0.69 | 0.62 | 0.31 | 1.40 | 1.28 | 0.74 | 1.36 |
| 4.25 | 1.05 | 3.23 | 0.88 | 0.71 | 0.91 | 0.36 | 1.31 | 1.42 | 0.69 | 1.54 |
| 4.35 | 1.09 | 3.22 | 0.87 | 0.73 | 0.71 | 0.46 | 1.20 | 1.53 | 0.61 | 1.53 |
| 4.45 | 1.11 | 3.10 | 0.87 | 0.75 | 0.71 | 0.52 | 1.09 | 1.61 | 0.58 | 1.59 |
| 4.55 | 1.22 | 2.81 | 0.89 | 0.85 | 0.79 | 0.63 | 0.95 | 1.63 | 0.55 | 1.64 |
| 4.65 | 1.41 | 2.67 | 0.88 | 0.89 | 0.87 | 0.70 | 0.89 | 1.62 | 0.52 | 1.65 |
| 4.75 | 1.41 | 2.29 | 0.87 | 1.00 | 0.88 | 0.83 | 0.86 | 1.63 | 0.50 | 1.53 |
| 4.85 | 1.39 | 1.93 | 0.91 | 1.03 | 1.36 | 0.85 | 0.75 | 1.61 | 0.49 | 1.50 |
| 4.95 | 1.54 | 1.71 | 0.87 | 1.12 | 1.23 | 0.98 | 0.72 | 1.61 | 0.50 | 1.41 |
| 5.05 | 1.59 | 1.53 | 0.87 | 1.13 | 1.91 | 1.07 | 0.69 | 1.49 | 0.51 | 1.38 |
| 5.15 | 1.75 | 1.41 | 0.87 | 1.19 | 1.81 | 1.11 | 0.68 | 1.43 | 0.54 | 1.28 |
| 5.25 | 1.76 | 1.18 | 0.89 | 1.13 | 1.63 | 1.04 | 0.63 | 1.32 | 0.57 | 1.19 |
| 5.35 | 1.88 | 1.07 | 0.91 | 1.10 | 1.67 | 1.17 | 0.64 | 1.33 | 0.59 | 1.14 |
| 5.45 | 1.91 | 0.99 | 0.95 | 1.08 | 1.58 | 1.16 | 0.65 | 1.24 | 0.63 | 1.11 |
| 5.55 | 2.02 | 0.94 | 0.90 | 1.02 | 1.64 | 1.23 | 0.68 | 1.16 | 0.67 | 1.06 |
| 5.65 | 1.82 | 0.89 | 0.94 | 1.00 | 1.57 | 1.15 | 0.71 | 1.13 | 0.70 | 1.04 |
| 5.75 | 1.72 | 0.89 | 0.98 | 0.99 | 1.46 | 1.20 | 0.77 | 1.13 | 0.75 | 1.03 |
| 5.85 | 1.56 | 1.01 | 0.96 | 0.96 | 1.42 | 1.22 | 0.78 | 1.12 | 0.79 | 1.01 |
| 5.95 | 1.39 | 1.01 | 0.96 | 0.97 | 1.42 | 1.21 | 0.79 | 1.04 | 0.84 | 1.01 |

At 2820 K:

| r (Å) | N–N | N–V | N–Se | N–Ba | V–V | V–Se | V–Ba | Se–Se | Se–Ba | Ba–Ba |
| --- | --- | --- | --- | --- | --- | --- | --- | --- | --- | --- |
| 1.05 | 1.68 | 0 | 0 | 0 | 0 | 0 | 0 | 0 | 0 | 0 |
| 1.15 | 2.46 | 0 | 0 | 0 | 0 | 0 | 0 | 0 | 0 | 0 |
| 1.25 | 0.76 | 0 | 0 | 0 | 0 | 0 | 0 | 0 | 0 | 0 |
| 1.35 | 0.37 | 0 | 0 | 0 | 0 | 0 | 0 | 0 | 0 | 0 |
| 1.45 | 0.11 | 0.23 | 0 | 0 | 0 | 0 | 0 | 0 | 0 | 0 |
| 1.55 | 0.10 | 5.44 | 0 | 0 | 0 | 0 | 0 | 0 | 0 | 0 |
| 1.65 | 0.03 | 24.39 | 0 | 0 | 0 | 0 | 0 | 0 | 0 | 0 |
| 1.75 | 0 | 39.64 | 0 | 0 | 0 | 0 | 0 | 0 | 0 | 0 |
| 1.85 | 0 | 38.63 | 0 | 0 | 0 | 0 | 0 | 0 | 0 | 0 |
| 1.95 | 0 | 25.61 | 0 | 0 | 0 | 0 | 0 | 0 | 0 | 0 |
| 2.05 | 0.04 | 16.10 | 0 | 0.02 | 0.08 | 0.02 | 0 | 0 | 0 | 0 |
| 2.15 | 0.04 | 9.58 | 0 | 0.12 | 0.35 | 0.11 | 0 | 0 | 0 | 0 |
| 2.25 | 0.15 | 5.54 | 0 | 0.55 | 0.83 | 0.35 | 0 | 0 | 0 | 0 |
| 2.35 | 0.52 | 2.91 | 0 | 1.21 | 3.02 | 0.68 | 0 | 0 | 0 | 0 |
| 2.45 | 1.63 | 2.12 | 0 | 1.80 | 4.71 | 0.96 | 0 | 0 | 0.01 | 0 |
| 2.55 | 2.99 | 1.50 | 0.02 | 2.30 | 7.42 | 0.81 | 0 | 0 | 0.07 | 0 |
| 2.65 | 5.41 | 1.37 | 0.02 | 2.36 | 11.47 | 0.78 | 0.04 | 0.01 | 0.38 | 0 |
| 2.75 | 6.72 | 0.93 | 0.06 | 2.29 | 12.01 | 0.54 | 0.10 | 0.01 | 1.07 | 0 |
| 2.85 | 8.54 | 0.97 | 0.08 | 2.11 | 11.56 | 0.30 | 0.21 | 0 | 1.94 | 0.01 |
| 2.95 | 9.22 | 0.83 | 0.16 | 1.85 | 8.86 | 0.25 | 0.42 | 0.02 | 2.84 | 0.01 |
| 3.05 | 9.10 | 1.09 | 0.23 | 1.57 | 7.52 | 0.24 | 0.83 | 0.06 | 3.35 | 0.03 |
| 3.15 | 7.81 | 1.13 | 0.38 | 1.33 | 7.02 | 0.14 | 1.32 | 0.08 | 3.36 | 0.06 |
| 3.25 | 6.50 | 1.32 | 0.41 | 1.16 | 6.70 | 0.10 | 1.84 | 0.17 | 3.22 | 0.15 |
| 3.35 | 5.24 | 1.59 | 0.56 | 0.92 | 5.25 | 0.10 | 2.20 | 0.23 | 2.80 | 0.23 |
| 3.45 | 4.42 | 2.03 | 0.59 | 0.89 | 5.53 | 0.13 | 2.21 | 0.34 | 2.47 | 0.39 |
| 3.55 | 3.54 | 2.16 | 0.71 | 0.84 | 4.75 | 0.12 | 2.32 | 0.51 | 2.04 | 0.48 |
| 3.65 | 2.53 | 2.75 | 0.74 | 0.76 | 3.83 | 0.13 | 2.20 | 0.59 | 1.72 | 0.63 |
| 3.75 | 2.26 | 2.99 | 0.74 | 0.76 | 4.01 | 0.20 | 2.14 | 0.72 | 1.41 | 0.75 |
| 3.85 | 1.91 | 3.40 | 0.79 | 0.70 | 2.58 | 0.16 | 1.88 | 0.94 | 1.18 | 0.95 |
| 3.95 | 1.60 | 3.62 | 0.81 | 0.70 | 2.37 | 0.21 | 1.77 | 1.05 | 1.02 | 1.12 |
| 4.05 | 1.76 | 3.78 | 0.80 | 0.69 | 1.73 | 0.24 | 1.60 | 1.06 | 0.90 | 1.22 |
| 4.15 | 1.55 | 3.97 | 0.76 | 0.72 | 1.30 | 0.30 | 1.42 | 1.31 | 0.77 | 1.35 |
| 4.25 | 1.47 | 3.87 | 0.73 | 0.72 | 1.04 | 0.35 | 1.33 | 1.41 | 0.72 | 1.38 |
| 4.35 | 1.44 | 3.83 | 0.79 | 0.79 | 1.03 | 0.45 | 1.17 | 1.48 | 0.63 | 1.56 |
| 4.45 | 1.59 | 3.54 | 0.75 | 0.80 | 1.05 | 0.47 | 1.02 | 1.48 | 0.61 | 1.57 |
| 4.55 | 1.73 | 3.30 | 0.78 | 0.84 | 1.02 | 0.57 | 1.09 | 1.52 | 0.58 | 1.53 |
| 4.65 | 1.50 | 3.10 | 0.82 | 0.90 | 1.25 | 0.60 | 0.86 | 1.61 | 0.52 | 1.54 |
| 4.75 | 1.72 | 2.94 | 0.79 | 0.97 | 1.66 | 0.65 | 0.83 | 1.66 | 0.52 | 1.49 |
| 4.85 | 1.73 | 2.58 | 0.79 | 1.04 | 1.62 | 0.81 | 0.78 | 1.61 | 0.51 | 1.40 |
| 4.95 | 1.83 | 2.34 | 0.81 | 1.07 | 1.61 | 0.85 | 0.67 | 1.50 | 0.51 | 1.41 |
| 5.05 | 2.08 | 2.13 | 0.80 | 1.15 | 1.64 | 0.86 | 0.75 | 1.48 | 0.55 | 1.36 |
| 5.15 | 2.11 | 1.76 | 0.81 | 1.14 | 1.98 | 0.96 | 0.74 | 1.41 | 0.57 | 1.27 |
| 5.25 | 2.26 | 1.62 | 0.87 | 1.13 | 2.14 | 1.01 | 0.69 | 1.33 | 0.61 | 1.25 |
| 5.35 | 2.21 | 1.55 | 0.84 | 1.09 | 1.84 | 0.96 | 0.70 | 1.28 | 0.59 | 1.18 |
| 5.45 | 2.22 | 1.57 | 0.87 | 1.08 | 2.68 | 0.98 | 0.74 | 1.31 | 0.64 | 1.15 |
| 5.55 | 2.04 | 1.44 | 0.89 | 1.06 | 2.17 | 0.95 | 0.72 | 1.26 | 0.67 | 1.07 |
| 5.65 | 2.05 | 1.47 | 0.89 | 1.01 | 2.16 | 1.08 | 0.75 | 1.18 | 0.71 | 1.06 |
| 5.75 | 2.05 | 1.38 | 0.89 | 1.01 | 2.07 | 1.05 | 0.84 | 1.15 | 0.76 | 1.04 |
| 5.85 | 2.04 | 1.41 | 0.86 | 0.99 | 2.07 | 1.07 | 0.83 | 1.13 | 0.80 | 1.06 |
| 5.95 | 1.81 | 1.28 | 0.89 | 0.99 | 2.26 | 1.03 | 0.90 | 1.08 | 0.85 | 1.05 |

At 3170 K:

| r (Å) | N–N | N–V | N–Se | N–Ba | V–V | V–Se | V–Ba | Se–Se | Se–Ba | Ba–Ba |
| --- | --- | --- | --- | --- | --- | --- | --- | --- | --- | --- |
| 1.05 | 4.31 | 0 | 0 | 0 | 0 | 0 | 0 | 0 | 0 | 0 |
| 1.15 | 6.00 | 0 | 0 | 0 | 0 | 0 | 0 | 0 | 0 | 0 |
| 1.25 | 0.55 | 0 | 0 | 0 | 0 | 0 | 0 | 0 | 0 | 0 |
| 1.35 | 0 | 0 | 0 | 0 | 0 | 0 | 0 | 0 | 0 | 0 |
| 1.45 | 0.17 | 0.41 | 0 | 0 | 0 | 0 | 0 | 0 | 0 | 0 |
| 1.55 | 0.11 | 8.69 | 0 | 0 | 0 | 0 | 0 | 0 | 0 | 0 |
| 1.65 | 0 | 28.04 | 0 | 0 | 0 | 0 | 0 | 0 | 0 | 0 |
| 1.75 | 0 | 39.54 | 0 | 0 | 0 | 0 | 0 | 0 | 0 | 0 |
| 1.85 | 0 | 31.69 | 0.02 | 0 | 0 | 0 | 0 | 0 | 0 | 0 |
| 1.95 | 0 | 21.83 | 0.01 | 0 | 0 | 0 | 0 | 0 | 0 | 0 |
| 2.05 | 0.08 | 12.61 | 0 | 0.04 | 0.08 | 0.02 | 0 | 0 | 0 | 0 |
| 2.15 | 0.06 | 6.37 | 0 | 0.24 | 0.30 | 0.34 | 0 | 0 | 0 | 0 |
| 2.25 | 0.16 | 4.03 | 0.01 | 0.71 | 0.69 | 0.69 | 0 | 0 | 0 | 0 |
| 2.35 | 0.69 | 2.87 | 0.02 | 1.32 | 2.08 | 1.52 | 0 | 0 | 0 | 0 |
| 2.45 | 1.55 | 1.58 | 0.02 | 2.18 | 3.09 | 1.88 | 0.01 | 0 | 0.01 | 0 |
| 2.55 | 2.34 | 1.16 | 0.03 | 2.37 | 6.06 | 1.84 | 0.02 | 0 | 0.12 | 0 |
| 2.65 | 4.26 | 0.75 | 0.09 | 2.48 | 8.08 | 1.24 | 0.06 | 0 | 0.44 | 0 |
| 2.75 | 5.28 | 0.77 | 0.11 | 2.40 | 7.46 | 0.92 | 0.14 | 0.01 | 1.20 | 0 |
| 2.85 | 6.52 | 0.59 | 0.22 | 2.18 | 6.82 | 0.82 | 0.24 | 0.02 | 2.01 | 0.01 |
| 2.95 | 7.02 | 0.68 | 0.28 | 1.84 | 6.32 | 0.64 | 0.61 | 0.03 | 2.70 | 0.01 |
| 3.05 | 6.58 | 0.66 | 0.42 | 1.54 | 5.12 | 0.34 | 1.00 | 0.07 | 3.26 | 0.04 |
| 3.15 | 5.46 | 0.73 | 0.57 | 1.36 | 4.45 | 0.38 | 1.43 | 0.11 | 3.34 | 0.08 |
| 3.25 | 4.94 | 0.72 | 0.76 | 1.15 | 4.61 | 0.25 | 1.79 | 0.16 | 3.14 | 0.14 |
| 3.35 | 3.99 | 0.94 | 0.91 | 1.02 | 3.81 | 0.19 | 2.30 | 0.22 | 2.71 | 0.23 |
| 3.45 | 3.03 | 1.18 | 0.95 | 0.89 | 3.09 | 0.17 | 2.37 | 0.35 | 2.38 | 0.33 |
| 3.55 | 2.33 | 1.46 | 1.05 | 0.86 | 2.45 | 0.18 | 2.25 | 0.51 | 1.95 | 0.45 |
| 3.65 | 1.80 | 1.67 | 1.04 | 0.79 | 2.98 | 0.24 | 2.41 | 0.52 | 1.69 | 0.60 |
| 3.75 | 1.50 | 1.87 | 1.04 | 0.76 | 2.39 | 0.28 | 2.11 | 0.67 | 1.45 | 0.78 |
| 3.85 | 1.29 | 2.04 | 0.97 | 0.72 | 1.77 | 0.27 | 1.95 | 0.79 | 1.19 | 0.92 |
| 3.95 | 1.24 | 2.06 | 1.04 | 0.71 | 1.26 | 0.29 | 1.89 | 0.98 | 1.02 | 1.03 |
| 4.05 | 1.11 | 2.27 | 0.96 | 0.71 | 1.33 | 0.34 | 1.72 | 1.06 | 0.91 | 1.14 |
| 4.15 | 1.07 | 2.30 | 0.98 | 0.75 | 0.79 | 0.41 | 1.57 | 1.23 | 0.82 | 1.35 |
| 4.25 | 1.08 | 2.27 | 0.95 | 0.77 | 0.51 | 0.46 | 1.41 | 1.24 | 0.74 | 1.40 |
| 4.35 | 1.04 | 2.22 | 1.02 | 0.74 | 0.48 | 0.48 | 1.27 | 1.31 | 0.69 | 1.46 |
| 4.45 | 1.07 | 2.14 | 0.92 | 0.81 | 0.62 | 0.68 | 1.10 | 1.42 | 0.64 | 1.50 |
| 4.55 | 1.02 | 1.99 | 0.91 | 0.86 | 0.51 | 0.73 | 1.03 | 1.43 | 0.57 | 1.48 |
| 4.65 | 0.96 | 1.89 | 0.94 | 0.93 | 0.66 | 0.82 | 0.88 | 1.49 | 0.58 | 1.50 |
| 4.75 | 1.08 | 1.72 | 0.90 | 0.97 | 0.68 | 0.79 | 0.88 | 1.43 | 0.60 | 1.48 |
| 4.85 | 1.01 | 1.58 | 0.93 | 1.05 | 0.77 | 0.92 | 0.79 | 1.43 | 0.59 | 1.43 |
| 4.95 | 1.17 | 1.47 | 0.89 | 0.99 | 0.69 | 0.99 | 0.80 | 1.47 | 0.58 | 1.38 |
| 5.05 | 1.29 | 1.37 | 0.99 | 1.09 | 0.93 | 1.00 | 0.75 | 1.45 | 0.56 | 1.31 |
| 5.15 | 1.12 | 1.16 | 1.03 | 1.08 | 1.12 | 1.10 | 0.75 | 1.32 | 0.56 | 1.26 |
| 5.25 | 1.26 | 1.11 | 0.96 | 1.14 | 1.27 | 1.16 | 0.75 | 1.35 | 0.64 | 1.28 |
| 5.35 | 1.30 | 1.10 | 0.99 | 1.11 | 1.10 | 1.10 | 0.72 | 1.32 | 0.67 | 1.21 |
| 5.45 | 1.32 | 0.90 | 1.01 | 0.98 | 1.13 | 1.16 | 0.72 | 1.32 | 0.68 | 1.12 |
| 5.55 | 1.40 | 0.96 | 0.96 | 1.04 | 1.00 | 1.27 | 0.73 | 1.23 | 0.70 | 1.18 |
| 5.65 | 1.41 | 1.00 | 0.95 | 1.04 | 1.16 | 1.18 | 0.77 | 1.19 | 0.73 | 1.08 |
| 5.75 | 1.28 | 0.84 | 1.01 | 1.01 | 1.29 | 1.33 | 0.80 | 1.18 | 0.75 | 1.05 |
| 5.85 | 1.23 | 0.81 | 1.00 | 0.99 | 1.04 | 1.25 | 0.82 | 1.11 | 0.80 | 1.05 |
| 5.95 | 1.21 | 0.94 | 0.99 | 1.00 | 1.03 | 1.19 | 0.81 | 1.13 | 0.83 | 1.06 |

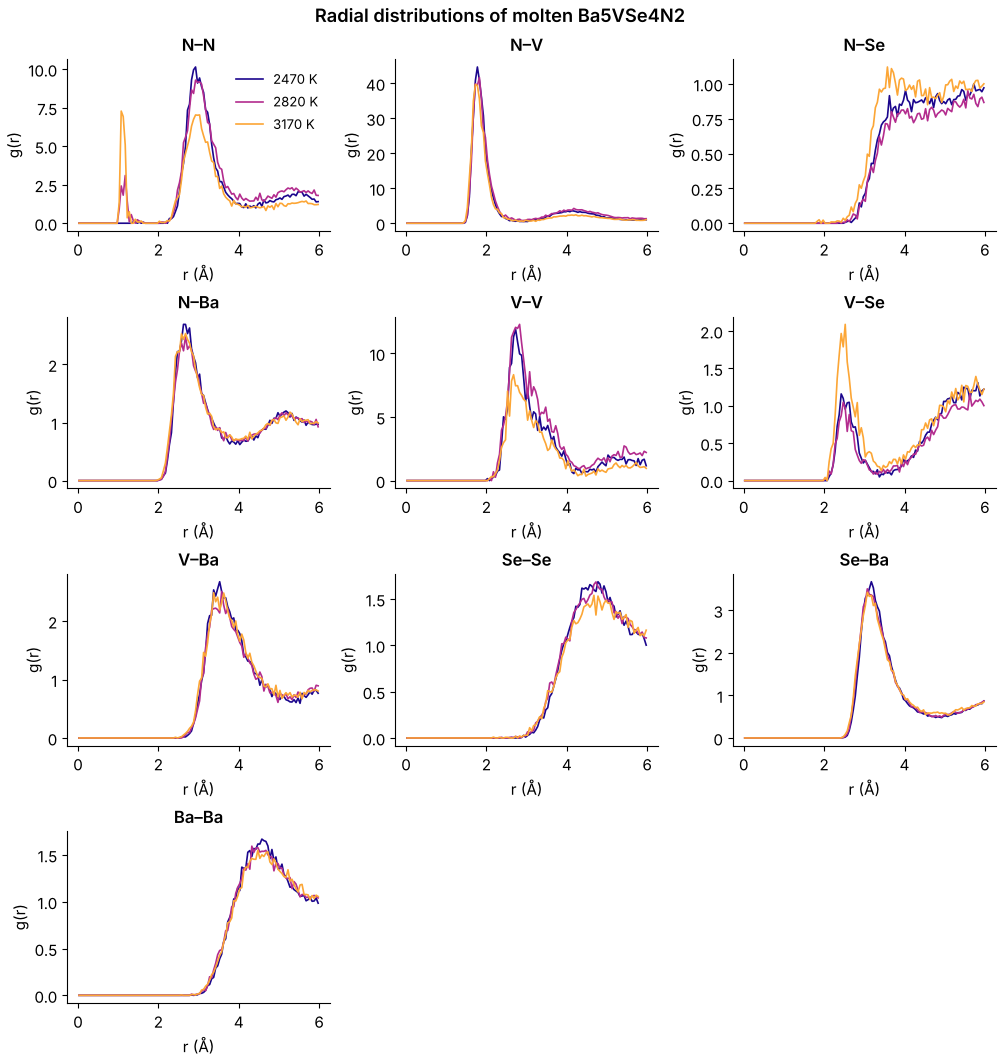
The radial distribution of each pair of elements in molten Ba5VSe4N2, at 2470, 2820 and 3170 K.

The number of neighbours is the integral of 4πr²ρ g(r) out to the minimum after the first peak, on the finer steps. A peak under 0.8 doesn't count, and a pair is left out unless g(r), smoothed, then falls to under 1 and under 0.6 of the peak within the range gathered.

| T (K) | Pair | Peak (Å) | Height | Minimum (Å) | Of the second round the first | Of the first round the second |
| --- | --- | --- | --- | --- | --- | --- |
| 2820 | N–N | 1.18 | 3.1 | 1.80 | 0.04 | 0.04 |
| 3170 | N–N | 1.07 | 7.3 | 1.75 | 0.07 | 0.07 |
| 2470 | N–V | 1.78 | 44.7 | 2.95 | 1.69 | 3.37 |
| 2820 | N–V | 1.83 | 41.7 | 2.95 | 1.72 | 3.44 |
| 3170 | N–V | 1.73 | 39.7 | 2.90 | 1.43 | 2.85 |
| 2470 | N–Ba | 2.62 | 2.7 | 4.00 | 3.09 | 1.24 |
| 2820 | N–Ba | 2.68 | 2.5 | 4.05 | 3.00 | 1.20 |
| 3170 | N–Ba | 2.68 | 2.5 | 4.00 | 2.86 | 1.15 |
| 2470 | V–V | 2.73 | 11.9 | 4.45 | 2.53 | 2.53 |
| 3170 | V–V | 2.68 | 8.3 | 4.55 | 1.87 | 1.87 |
| 2470 | V–Se | 2.43 | 1.2 | 3.40 | 0.48 | 0.12 |
| 2820 | V–Se | 2.48 | 1.0 | 3.35 | 0.39 | 0.10 |
| 3170 | V–Se | 2.53 | 2.1 | 3.45 | 0.78 | 0.20 |
| 2470 | V–Ba | 3.53 | 2.7 | 5.35 | 7.41 | 1.48 |
| 2820 | V–Ba | 3.58 | 2.5 | 5.35 | 7.03 | 1.41 |
| 3170 | V–Ba | 3.62 | 2.5 | 5.50 | 7.36 | 1.47 |
| 2470 | Se–Ba | 3.18 | 3.7 | 4.90 | 5.87 | 4.69 |
| 2820 | Se–Ba | 3.08 | 3.5 | 4.85 | 5.66 | 4.52 |
| 3170 | Se–Ba | 3.08 | 3.4 | 5.10 | 5.81 | 4.65 |

The same integral, out to about a covalent bond's length, shows bonds between elements that were given negative nominal charges, which those charges don't allow for. The crystal's are counted for as many atoms. All runs began from one melt, so any beyond the crystal's may have formed while that was made.

| T (K) | Pair | Within (Å) | Bonds in the box |
| --- | --- | --- | --- |
| crystal at rest | N–N | 1.60 | 0.0 |
| 2820 | N–N | 1.60 | 0.7 |
| 3170 | N–N | 1.60 | 1.3 |

## Diffusion

The mean squared displacement of N, in Å²:

| Time (ps) | 2470 K | 2820 K | 3170 K |
| --- | --- | --- | --- |
| 0.1 | 0.76 | 0.97 | 1.26 |
| 0.2 | 1.22 | 1.67 | 2.28 |
| 0.3 | 1.62 | 2.29 | 3.22 |
| 0.4 | 1.97 | 2.87 | 4.08 |
| 0.7 | 2.93 | 4.46 | 6.45 |
| 1.2 | 4.30 | 6.85 | 10.00 |
| 1.9 | 6.06 | 9.74 | 14.70 |
| 3.1 | 8.57 | 14.33 | 21.88 |
| 5.0 | 12.12 | 21.80 | 32.40 |
| 7.5 | 16.75 | 30.56 | 45.88 |
| 10.0 | 20.77 | 38.23 | 60.19 |
| 12.5 | 25.55 | 45.43 | 73.52 |
| 15.0 | 29.48 | 51.46 | 88.31 |
| 17.5 | 33.93 | 57.81 | 102.28 |
| 20.0 | 35.16 | 66.55 | 115.93 |

The mean squared displacement of V, in Å²:

| Time (ps) | 2470 K | 2820 K | 3170 K |
| --- | --- | --- | --- |
| 0.1 | 0.39 | 0.48 | 0.60 |
| 0.2 | 0.66 | 0.87 | 1.12 |
| 0.3 | 0.91 | 1.23 | 1.63 |
| 0.4 | 1.13 | 1.56 | 2.10 |
| 0.7 | 1.73 | 2.51 | 3.50 |
| 1.2 | 2.63 | 3.97 | 5.77 |
| 1.9 | 3.80 | 5.84 | 8.92 |
| 3.1 | 5.53 | 8.99 | 14.19 |
| 5.0 | 8.32 | 14.02 | 22.56 |
| 7.5 | 11.91 | 20.00 | 34.42 |
| 10.0 | 15.22 | 25.12 | 46.07 |
| 12.5 | 19.61 | 29.98 | 57.71 |
| 15.0 | 23.03 | 35.08 | 69.83 |
| 17.5 | 26.99 | 38.25 | 82.28 |
| 20.0 | 28.14 | 42.73 | 93.59 |

The mean squared displacement of Se, in Å²:

| Time (ps) | 2470 K | 2820 K | 3170 K |
| --- | --- | --- | --- |
| 0.1 | 0.58 | 0.66 | 0.74 |
| 0.2 | 1.30 | 1.53 | 1.79 |
| 0.3 | 1.80 | 2.21 | 2.67 |
| 0.4 | 2.25 | 2.83 | 3.48 |
| 0.7 | 3.43 | 4.56 | 5.81 |
| 1.2 | 5.15 | 7.26 | 9.64 |
| 1.9 | 7.52 | 10.80 | 14.96 |
| 3.1 | 11.50 | 16.88 | 23.80 |
| 5.0 | 17.63 | 26.33 | 37.34 |
| 7.5 | 25.07 | 38.59 | 54.94 |
| 10.0 | 32.16 | 50.38 | 72.03 |
| 12.5 | 39.08 | 62.23 | 89.77 |
| 15.0 | 45.65 | 72.98 | 107.35 |
| 17.5 | 52.61 | 82.90 | 123.85 |
| 20.0 | 58.17 | 92.03 | 139.95 |

The mean squared displacement of Ba, in Å²:

| Time (ps) | 2470 K | 2820 K | 3170 K |
| --- | --- | --- | --- |
| 0.1 | 0.37 | 0.43 | 0.47 |
| 0.2 | 1.00 | 1.19 | 1.34 |
| 0.3 | 1.53 | 1.88 | 2.17 |
| 0.4 | 1.95 | 2.48 | 2.92 |
| 0.7 | 3.03 | 4.09 | 4.96 |
| 1.2 | 4.69 | 6.59 | 8.20 |
| 1.9 | 6.98 | 9.94 | 12.59 |
| 3.1 | 10.87 | 15.68 | 19.97 |
| 5.0 | 16.84 | 24.90 | 31.95 |
| 7.5 | 24.49 | 36.52 | 47.36 |
| 10.0 | 32.45 | 48.27 | 62.53 |
| 12.5 | 40.13 | 59.52 | 78.42 |
| 15.0 | 47.99 | 69.65 | 94.18 |
| 17.5 | 54.82 | 79.40 | 110.01 |
| 20.0 | 62.81 | 91.40 | 124.86 |

D is a sixth of the slope between a tenth and four tenths of the run, with an error from resampling the atoms. The table has it in 10⁻⁵ cm²/s, which is a tenth of an Å²/ps.

| Element | 2470 K | 2820 K | 3170 K |
| --- | --- | --- | --- |
| N | 2.67 ± 0.24 | 4.81 ± 0.91 | 9.32 ± 0.94 |
| V | 2.32 ± 0.31 | 3.16 ± 0.43 | 7.92 ± 1.22 |
| Se | 4.53 ± 0.44 | 7.34 ± 0.58 | 11.45 ± 0.84 |
| Ba | 5.10 ± 0.33 | 7.30 ± 0.55 | 10.37 ± 0.58 |

## Viscosity

The viscosity is V/kT times the integral of a shear stress's correlation with itself. Five independent shear stresses were followed, each in two halves of the run, and the error is the standard error of those ten. The table has the integral in mPa s against its upper limit.

| Limit (ps) | 2470 K | 2820 K | 3170 K |
| --- | --- | --- | --- |
| 0.2 | 1.51 ± 0.09 | 1.32 ± 0.09 | 1.10 ± 0.05 |
| 0.4 | 2.01 ± 0.15 | 1.75 ± 0.17 | 1.41 ± 0.08 |
| 0.6 | 2.26 ± 0.17 | 2.00 ± 0.23 | 1.62 ± 0.13 |
| 0.8 | 2.56 ± 0.20 | 2.13 ± 0.29 | 1.74 ± 0.16 |
| 1.0 | 2.69 ± 0.25 | 2.16 ± 0.29 | 1.77 ± 0.20 |
| 1.2 | 2.74 ± 0.28 | 2.16 ± 0.27 | 1.81 ± 0.23 |
| 1.4 | 2.77 ± 0.31 | 2.15 ± 0.25 | 1.89 ± 0.27 |
| 1.6 | 2.88 ± 0.33 | 2.08 ± 0.24 | 1.88 ± 0.31 |
| 1.8 | 2.88 ± 0.37 | 2.00 ± 0.22 | 1.86 ± 0.33 |
| 2.0 | 2.82 ± 0.41 | 1.93 ± 0.23 | 1.84 ± 0.35 |
| 2.2 | 2.74 ± 0.43 | 1.88 ± 0.24 | 1.83 ± 0.37 |
| 2.4 | 2.63 ± 0.47 | 1.85 ± 0.23 | 1.91 ± 0.38 |
| 2.6 | 2.55 ± 0.51 | 1.86 ± 0.23 | 1.99 ± 0.38 |
| 2.8 | 2.48 ± 0.55 | 1.84 ± 0.23 | 2.02 ± 0.39 |
| 3.0 | 2.42 ± 0.59 | 1.77 ± 0.25 | 2.13 ± 0.41 |
| 3.2 | 2.42 ± 0.64 | 1.72 ± 0.25 | 2.17 ± 0.43 |
| 3.4 | 2.46 ± 0.66 | 1.63 ± 0.27 | 2.12 ± 0.48 |
| 3.6 | 2.53 ± 0.70 | 1.65 ± 0.25 | 2.05 ± 0.51 |
| 3.8 | 2.47 ± 0.72 | 1.65 ± 0.25 | 2.05 ± 0.53 |
| 4.0 | 2.47 ± 0.72 | 1.70 ± 0.26 | 2.08 ± 0.55 |

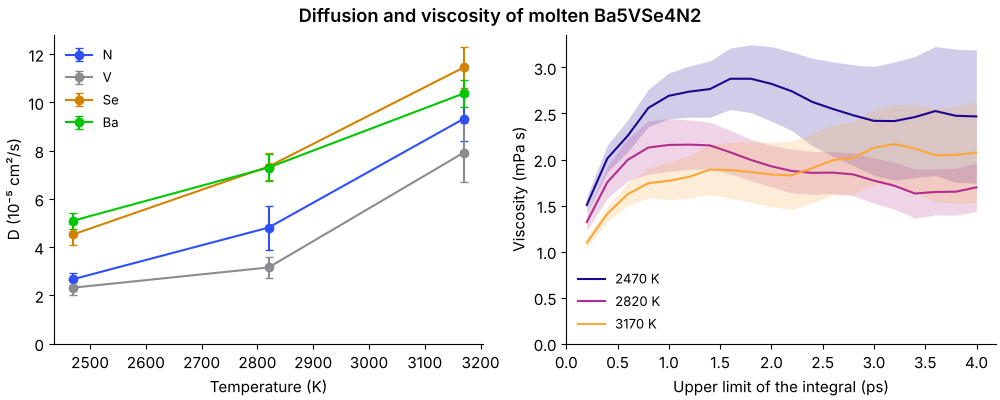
Each element's diffusion coefficient in molten Ba5VSe4N2 against temperature (left), and the Green–Kubo integral of its shear stress with its standard error (right). Its noise grows with the limit, so a viscosity is read from the first stretch that rises by under 15%, if there is one, and leaves out any later drift.

Noise grows with the limit, so the value taken is the mean over the first stretch, from 0.6, 1, 1.4 or 2 ps to twice that, in which the integral rises by under 15%. Half that stretch's change is added to its error in quadrature. Failing such a stretch the last is used, and gives only a lower limit if the rise is larger than the error. At 2470 K it is 2.80 ± 0.33 mPa s, from 1 to 2 ps. At 2820 K it is 2.11 ± 0.28 mPa s, from 0.6 to 1.2 ps. At 3170 K it is 1.74 ± 0.20 mPa s, from 0.6 to 1.2 ps.
